# Powder patterns and thermal motion: Li20Zr2Ti, polymorph F2

DFT here is VASP in r²SCAN+rVV10.

Li20Zr2Ti is treated as an alloy, with no charges.

The phonons here are calculated in the learned interatomic potential that was used for the structure search.

A powder pattern is how a laboratory would recognise the phase. The lines' places follow from the cell by Bragg's law, λ = 2d sin θ, and their strengths from the structure factor F = Σ f·exp(−2π² g·U·g)·exp(2πi g·r), summed over the atoms. Here g is the reciprocal vector of length 1/d, r an atom's place, U its tensor of mean square displacements, and f its scattering strength. For X-rays f starts at the atomic number and falls with sin θ/λ, and for neutrons it's a fixed length, which doesn't grow with the atomic number. Both come from standard tables for neutral, natural atoms. The wavelength is set to λ = 1.5406 Å (copper Kα₁) throughout.

Polymorph F2's values are those of ordering F2-1 (P1, 46 atoms) alone. It stands for 100% of the weight at 300 K, which is its own and that of any other orderings that weren't calculated and are assigned to it. It is periodic, so disorder among the sites isn't included.

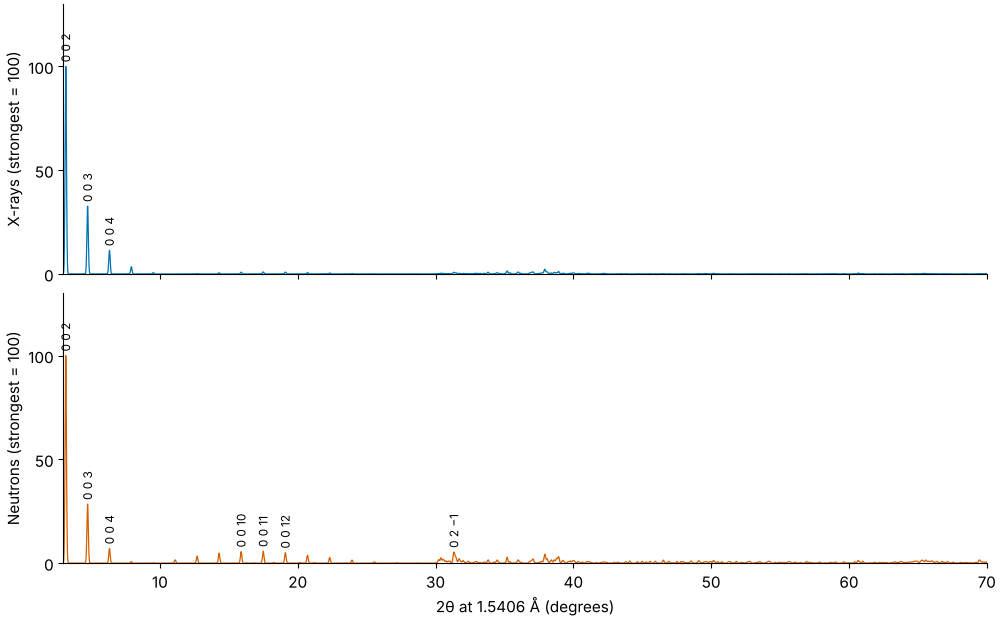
The calculated powder pattern of F2, for X-rays (top) and neutrons (bottom). Lines are given a full width of 0.12°, and some strong peaks are labelled, in the conventional cell of F2, by the reflection that adds the most at their top.

## Polymorph F2

DFT's static cell, in P1, has a = 3.040, b = 5.879 and c = 54.938 Å, with α = 89.5°, β = 89.7° and γ = 75.7°. The thermal strain comes from the learned potential's phonons in twelve strained cells. To first order it is the elastic compliance times Σ E·γ/V, where E is a mode's energy with its zero-point part, γ its Grüneisen tensor and V the volume. At 300 K that gives 0.40%, 0.25% and 1.42% along a, b and c. The cell then has a = 3.052, b = 5.894 and c = 55.720 Å, with α = 89.6°, β = 89.7° and γ = 75.7°, which is 2.1% larger in volume. The fractional coordinates are left as DFT's.

### Thermal motion

An atom of mass m has U = Σ E·e·e*/(m·ω²), averaged over the mesh's wave vectors and summed over the branches, where E is a mode's energy with its zero-point part and e the atom's part of its eigenvector. These come from the learned potential's harmonic phonons, on a mesh of 24×12×2. A finite mesh misses a little of the longest waves' motion. At 300 K the distinct sites have the following, in Å², with B = 8π²U for the mean.

| Element and Wyckoff letter | x | y | z | Least U | Middle | Greatest | Mean U | B |
| --- | --- | --- | --- | --- | --- | --- | --- | --- |
| Li a | 0.1418 | 0.6126 | 0.0530 | 0.0214 | 0.0268 | 0.0285 | 0.0256 | 2.02 |
| Li a | 0.2596 | 0.3599 | 0.7024 | 0.0354 | 0.0394 | 0.0395 | 0.0381 | 3.01 |
| Li a | 0.5907 | 0.7342 | 0.2255 | 0.0352 | 0.0396 | 0.0398 | 0.0382 | 3.01 |
| Li a | 0.0487 | 0.8514 | 0.1033 | 0.0314 | 0.0362 | 0.0390 | 0.0355 | 2.81 |
| Li a | 0.0914 | 0.7207 | 0.8311 | 0.0314 | 0.0362 | 0.0390 | 0.0355 | 2.81 |
| Li a | 0.7725 | 0.3836 | 0.0949 | 0.0342 | 0.0360 | 0.0393 | 0.0365 | 2.88 |
| Li a | 0.8000 | 0.2951 | 0.3127 | 0.0355 | 0.0399 | 0.0401 | 0.0385 | 3.04 |
| Li a | 0.8640 | 0.1464 | 0.7456 | 0.0352 | 0.0393 | 0.0394 | 0.0380 | 3.00 |
| Li a | 0.6768 | 0.5461 | 0.3632 | 0.0356 | 0.0401 | 0.0401 | 0.0386 | 3.05 |
| Li a | 0.9831 | 0.9512 | 0.1818 | 0.0350 | 0.0392 | 0.0396 | 0.0379 | 3.00 |
| Li a | 0.4793 | 0.9326 | 0.7888 | 0.0353 | 0.0382 | 0.0394 | 0.0376 | 2.97 |
| Li a | 0.9310 | 0.0392 | 0.6659 | 0.0354 | 0.0397 | 0.0400 | 0.0384 | 3.03 |
| Li a | 0.8914 | 0.1128 | 0.4497 | 0.0357 | 0.0401 | 0.0402 | 0.0387 | 3.05 |
| Li a | 0.7211 | 0.4654 | 0.5794 | 0.0355 | 0.0399 | 0.0402 | 0.0386 | 3.04 |
| Li a | 0.2839 | 0.3264 | 0.4064 | 0.0356 | 0.0401 | 0.0402 | 0.0386 | 3.05 |
| Li a | 0.5004 | 0.8955 | 0.4929 | 0.0356 | 0.0401 | 0.0403 | 0.0387 | 3.05 |
| Li a | 0.3234 | 0.2575 | 0.6229 | 0.0355 | 0.0398 | 0.0402 | 0.0385 | 3.04 |
| Li a | 0.3734 | 0.1880 | 0.8400 | 0.0342 | 0.0359 | 0.0393 | 0.0365 | 2.88 |
| Li a | 0.8383 | 0.2094 | 0.5291 | 0.0356 | 0.0401 | 0.0402 | 0.0386 | 3.05 |
| Li a | 0.1950 | 0.5147 | 0.2692 | 0.0355 | 0.0399 | 0.0399 | 0.0384 | 3.03 |
| Li a | 0.4375 | 0.0660 | 0.0587 | 0.0239 | 0.0295 | 0.0360 | 0.0298 | 2.35 |
| Li a | 0.5318 | 0.8243 | 0.7096 | 0.0352 | 0.0394 | 0.0398 | 0.0381 | 3.01 |
| Li a | 0.8639 | 0.1988 | 0.2324 | 0.0354 | 0.0395 | 0.0396 | 0.0382 | 3.01 |
| Li a | 0.3758 | 0.1704 | 0.1385 | 0.0338 | 0.0377 | 0.0402 | 0.0372 | 2.94 |
| Li a | 0.6506 | 0.6316 | 0.1456 | 0.0353 | 0.0383 | 0.0394 | 0.0377 | 2.97 |
| Li a | 0.4399 | 0.0001 | 0.5723 | 0.0356 | 0.0401 | 0.0402 | 0.0386 | 3.05 |
| Li a | 0.0732 | 0.7603 | 0.3198 | 0.0355 | 0.0399 | 0.0400 | 0.0385 | 3.04 |
| Li a | 0.1454 | 0.6109 | 0.7533 | 0.0350 | 0.0391 | 0.0396 | 0.0379 | 2.99 |
| Li a | 0.4049 | 0.0804 | 0.3560 | 0.0356 | 0.0400 | 0.0402 | 0.0386 | 3.05 |
| Li a | 0.2568 | 0.4175 | 0.1889 | 0.0353 | 0.0393 | 0.0395 | 0.0380 | 3.00 |
| Li a | 0.7655 | 0.3929 | 0.7964 | 0.0338 | 0.0376 | 0.0402 | 0.0372 | 2.94 |
| Li a | 0.6494 | 0.5761 | 0.6589 | 0.0354 | 0.0397 | 0.0399 | 0.0383 | 3.03 |
| Li a | 0.6137 | 0.6475 | 0.4425 | 0.0356 | 0.0401 | 0.0402 | 0.0386 | 3.05 |
| Li a | 0.9902 | 0.9544 | 0.8816 | 0.0214 | 0.0268 | 0.0285 | 0.0256 | 2.02 |
| Li a | 0.0107 | 0.8614 | 0.3993 | 0.0356 | 0.0401 | 0.0402 | 0.0386 | 3.05 |
| Li a | 0.2199 | 0.4325 | 0.4862 | 0.0356 | 0.0402 | 0.0402 | 0.0387 | 3.05 |
| Li a | 0.0427 | 0.7916 | 0.6155 | 0.0355 | 0.0399 | 0.0400 | 0.0384 | 3.03 |
| Li a | 0.7021 | 0.5053 | 0.8761 | 0.0239 | 0.0295 | 0.0360 | 0.0298 | 2.35 |
| Li a | 0.1127 | 0.6747 | 0.5363 | 0.0356 | 0.0400 | 0.0403 | 0.0386 | 3.05 |
| Li a | 0.4669 | 0.9809 | 0.2762 | 0.0354 | 0.0397 | 0.0400 | 0.0384 | 3.03 |
| Ti a | 0.2052 | 0.5054 | 0.9707 | 0.0099 | 0.0104 | 0.0131 | 0.0111 | 0.88 |
| Ti a | 0.9282 | 0.0607 | 0.9639 | 0.0099 | 0.0104 | 0.0131 | 0.0111 | 0.88 |
| Zr a | 0.5399 | 0.8248 | 0.0046 | 0.0087 | 0.0090 | 0.0134 | 0.0104 | 0.82 |
| Zr a | 0.3286 | 0.2694 | 0.9224 | 0.0089 | 0.0095 | 0.0142 | 0.0109 | 0.86 |
| Zr a | 0.8050 | 0.2972 | 0.0122 | 0.0089 | 0.0095 | 0.0142 | 0.0109 | 0.86 |
| Zr a | 0.5927 | 0.7415 | 0.9300 | 0.0087 | 0.0090 | 0.0134 | 0.0104 | 0.82 |

| T (K) | Mean U of Li | Mean U of Ti | Mean U of Zr |
| --- | --- | --- | --- |
| 0 | 0.0125 | 0.0024 | 0.0017 |
| 100 | 0.0167 | 0.0044 | 0.0039 |
| 200 | 0.0262 | 0.0076 | 0.0072 |
| 300 | 0.0370 | 0.0111 | 0.0106 |
| 400 | 0.0482 | 0.0147 | 0.0141 |
| 600 | 0.0712 | 0.0218 | 0.0210 |
| 900 | 0.1059 | 0.0326 | 0.0314 |

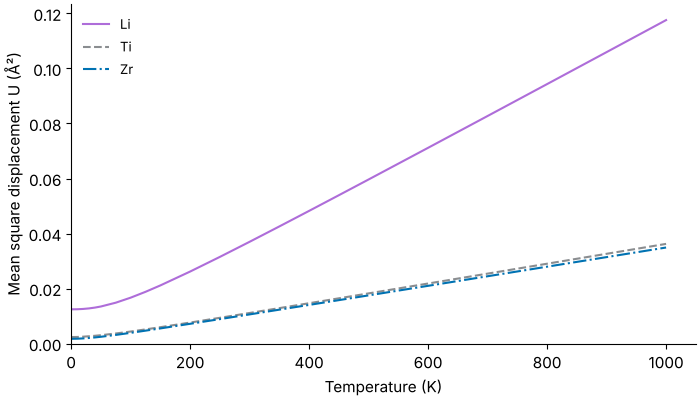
The harmonic mean square displacement along one direction in F2, averaged over directions and over each element's atoms. What remains at 0 K is zero-point motion.

### The strongest X-ray line, worked through

For 0 0 2, d = 27.8592 Å, so 2θ = 3.17° and sin θ/λ = 0.0179 per Å. Each element's sum is over its atoms in the calculated cell of 46, and holds their phases and thermal factors.

| Element | f (electrons) | Sum, real part | Imaginary part |
| --- | --- | --- | --- |
| Li | 2.96 | −5.021 | 2.207 |
| Ti | 21.88 | 1.831 | −0.798 |
| Zr | 39.82 | 3.184 | −1.387 |

Adding f times each sum gives |F| = 165.8 electrons. The line's strength is |F|² times the number of equivalent reflections, 2, times the Lorentz and polarisation factor (1 + cos²2θ)/(sin²θ·cos θ) = 2613.1. Neutrons have the same form without the factor 1 + cos²2θ.

### Lines

From 2θ = 3.1° to 70°, 30 distinct reflections reach 1% of the strongest for X-rays or for neutrons. Reflections that overlap are listed apart.

| h k l | d (Å) | 2θ (°) | Equivalents | X-ray F (electrons) | X-ray strength (strongest = 100) | Neutron F (fm) | Neutron strength (strongest = 100) |
| --- | --- | --- | --- | --- | --- | --- | --- |
| 0 0 2 | 27.8592 | 3.17 | 2 | 165.8 | 100.0 | 28.4 | 100.0 |
| 0 0 3 | 18.5728 | 4.75 | 2 | 142.2 | 32.7 | 22.7 | 28.4 |
| 0 0 4 | 13.9296 | 6.34 | 2 | 112.1 | 11.4 | 15.1 | 7.1 |
| 0 0 5 | 11.1437 | 7.93 | 2 | 77.6 | 3.5 | 6.1 | 0.7 |
| 0 0 7 | 7.9598 | 11.11 | 2 | 4.3 | 0.0 | 12.4 | 1.6 |
| 0 0 8 | 6.9648 | 12.70 | 2 | 29.2 | 0.2 | 20.8 | 3.4 |
| 0 0 9 | 6.1909 | 14.29 | 2 | 57.1 | 0.6 | 28.0 | 4.8 |
| 0 0 10 | 5.5718 | 15.89 | 2 | 78.2 | 0.9 | 33.3 | 5.6 |
| 0 0 11 | 5.0653 | 17.49 | 2 | 91.1 | 1.0 | 36.5 | 5.5 |
| 0 0 12 | 4.6432 | 19.10 | 2 | 95.3 | 0.9 | 37.4 | 4.9 |
| 0 0 13 | 4.2860 | 20.71 | 2 | 91.1 | 0.7 | 35.6 | 3.8 |
| 0 0 14 | 3.9799 | 22.32 | 2 | 79.4 | 0.4 | 31.4 | 2.5 |
| 0 0 15 | 3.7146 | 23.94 | 2 | 60.7 | 0.2 | 25.7 | 1.5 |
| 1 0 −3 | 2.9191 | 30.60 | 2 | 67.4 | 0.2 | 26.9 | 1.0 |
| 1 1 3 | 2.9058 | 30.74 | 2 | 67.9 | 0.2 | 27.4 | 1.1 |
| 0 2 0 | 2.8555 | 31.30 | 2 | 84.3 | 0.2 | 35.0 | 1.7 |
| 0 2 1 | 2.8527 | 31.33 | 2 | 70.7 | 0.2 | 30.7 | 1.3 |
| 0 2 −1 | 2.8509 | 31.35 | 2 | 90.5 | 0.3 | 36.9 | 1.8 |
| 0 2 −2 | 2.8389 | 31.49 | 2 | 88.8 | 0.3 | 36.4 | 1.8 |
| 0 2 −3 | 2.8198 | 31.71 | 2 | 79.3 | 0.2 | 33.7 | 1.5 |
| 0 2 −4 | 2.7940 | 32.01 | 2 | 63.1 | 0.1 | 28.8 | 1.1 |
| 0 2 9 | 2.5990 | 34.48 | 2 | 129.0 | 0.5 | 31.5 | 1.1 |
| 0 2 10 | 2.5476 | 35.20 | 2 | 213.2 | 1.2 | 47.6 | 2.5 |
| 0 0 23 | 2.4225 | 37.08 | 2 | 174.2 | 0.7 | 41.7 | 1.7 |
| 1 1 14 | 2.3714 | 37.91 | 2 | 179.5 | 0.7 | 40.4 | 1.5 |
| 1 0 −14 | 2.3702 | 37.93 | 2 | 178.9 | 0.7 | 38.0 | 1.4 |
| 0 2 −13 | 2.3697 | 37.94 | 2 | 179.6 | 0.7 | 37.9 | 1.4 |
| 1 −1 4 | 2.3609 | 38.08 | 2 | 180.9 | 0.7 | 40.6 | 1.5 |
| 1 2 −4 | 2.3306 | 38.60 | 2 | 177.9 | 0.7 | 38.5 | 1.4 |
| 0 2 −14 | 2.3134 | 38.90 | 2 | 111.9 | 0.3 | 34.2 | 1.1 |

## Limits

As a test, six supercells were drawn from the harmonic phonons' own distribution of displacements, with zero-point motion. This is the rms force that the harmonic constants miss in them, as a share of the whole, at the first of 100, 300 and 600 K where it passes 40%. The test's supercell is smaller than the phonons', and has harmonic constants of its own. A large share need not shift an element's mean frequency much.

| T (K) | All atoms of F2 | Li | Ti | Zr |
| --- | --- | --- | --- | --- |
| 600 | 38% | 42% | 31% | 29% |

Texture, absorption, anomalous scattering and diffuse scattering are left out. Each ordering is periodic, so lines that come only from its order would be weaker, broader or absent in a disordered sample. For Li in F2 42% of the rms force isn't harmonic at 600 K, so that element's motion is rough from there.
